# Inelastic neutron scattering: In4TeCl16, polymorph S8

The nominal charges in In4TeCl16 are In +3, Te +4 and Cl -1.

The phonons here are calculated in the learned interatomic potential that was used for the structure search.

A neutron that creates a phonon loses that phonon's energy, so the scattering at each momentum transfer Q maps the spectrum. For one mode of angular frequency ω and eigenvector e, the strength is |Σ b·exp(−Q·U·Q/2)·(Q·e)/√m|²·(n + 1)·ħ/(2ω). Σ runs over the primitive cell's N atoms, b is the natural element's coherent scattering length in pymatgen's table, U the atom's mean square displacement, m its mass and n the mode's occupation. The dynamical matrix is taken at Q with the atoms' positions in its phases, so e already holds the phase factor through which the atoms interfere. S(Q, E) is the sum of the strengths in an energy bin, averaged over the directions of Q, and divided by N and by the bin's width. Modes under 0.1 THz are left out.

## Polymorph S8

The phonons are the learned potential's, from a supercell of 1512 atoms. In each of 40 shells of Q, 0.25 1/Å thick, 100 vectors were drawn at random. The table gives S(Q, E) in thousandths of fm² per meV and atom, averaged over ranges of Q in 1/Å. Empty rows are skipped. Below the optical modes the scattering comes from few of the vectors, and is the least sure. Warming fills the low modes, but its thermal factor also weakens every one-phonon line, so the warm spectrum can lie under the cold one at high energies.

| Energy (meV) | 20 K, Q 0 to 2 | 20 K, Q 2 to 4 | 20 K, Q 4 to 6 | 20 K, Q 6 to 8 | 20 K, Q 8 to 10 | 300 K, Q 2 to 10 |
| --- | --- | --- | --- | --- | --- | --- |
| 0.0 to 1.2 | 3.8 | 109.2 | 238.1 | 308.2 | 470.8 | 919.4 |
| 1.2 to 2.4 | 19.3 | 209.9 | 469.5 | 841.2 | 1050.9 | 1238.6 |
| 2.4 to 3.7 | 12.3 | 171.7 | 467.1 | 732.1 | 1045.1 | 1078.0 |
| 3.7 to 4.9 | 21.5 | 231.6 | 592.2 | 949.1 | 1404.4 | 1170.9 |
| 4.9 to 6.1 | 18.9 | 178.2 | 485.2 | 663.9 | 973.7 | 752.2 |
| 6.1 to 7.3 | 18.8 | 151.1 | 367.0 | 606.6 | 754.2 | 472.7 |
| 7.3 to 8.6 | 10.6 | 95.7 | 208.8 | 365.0 | 504.3 | 238.5 |
| 8.6 to 9.8 | 4.7 | 33.8 | 87.6 | 148.9 | 223.0 | 137.2 |
| 9.8 to 11.0 | 23.4 | 187.0 | 433.4 | 751.3 | 1102.7 | 539.3 |
| 11.0 to 12.2 | 22.3 | 174.5 | 420.7 | 710.9 | 987.5 | 452.3 |
| 12.2 to 13.4 | 10.3 | 77.5 | 172.1 | 306.1 | 423.7 | 177.4 |
| 13.4 to 14.7 | 13.6 | 100.3 | 254.5 | 445.3 | 650.0 | 272.6 |
| 14.7 to 15.9 | 10.8 | 74.1 | 186.0 | 310.0 | 454.9 | 158.3 |
| 15.9 to 17.1 | 7.2 | 49.9 | 123.9 | 219.9 | 324.5 | 110.4 |
| 17.1 to 18.3 | 10.8 | 67.1 | 168.1 | 289.3 | 365.2 | 104.1 |
| 18.3 to 19.6 | 8.3 | 49.5 | 123.3 | 205.5 | 260.4 | 59.1 |
| 19.6 to 20.8 | 1.0 | 6.7 | 18.5 | 24.1 | 32.0 | 5.9 |
| 20.8 to 22.0 | 3.3 | 25.6 | 61.7 | 96.4 | 165.5 | 49.2 |
| 22.0 to 23.2 | 4.7 | 48.6 | 110.1 | 204.2 | 297.3 | 99.7 |
| 23.2 to 24.5 | 2.6 | 20.5 | 45.1 | 74.4 | 118.2 | 39.1 |
| 24.5 to 25.7 | 2.8 | 18.7 | 49.4 | 80.2 | 130.9 | 42.3 |
| 25.7 to 26.9 | 2.3 | 21.2 | 57.3 | 86.3 | 130.6 | 44.5 |
| 26.9 to 28.1 | 5.8 | 37.9 | 90.4 | 171.2 | 256.3 | 79.8 |
| 28.1 to 29.3 | 5.4 | 39.0 | 101.1 | 181.7 | 221.7 | 77.6 |
| 29.3 to 30.6 | 6.5 | 39.4 | 102.8 | 183.4 | 250.4 | 77.4 |
| 30.6 to 31.8 | 2.5 | 13.9 | 34.8 | 68.0 | 95.5 | 22.0 |
| 31.8 to 33.0 | 8.1 | 42.4 | 108.6 | 210.4 | 300.1 | 87.2 |
| 33.0 to 34.2 | 3.9 | 24.9 | 64.7 | 114.7 | 165.0 | 34.0 |
| 34.2 to 35.5 | 14.3 | 75.8 | 200.9 | 355.9 | 506.5 | 145.0 |
| 35.5 to 36.7 | 7.7 | 37.5 | 99.0 | 187.0 | 266.3 | 73.2 |
| 36.7 to 37.9 | 6.7 | 30.7 | 83.4 | 152.5 | 224.4 | 60.6 |
| 37.9 to 39.1 | 0.3 | 1.4 | 4.3 | 5.3 | 8.1 | 2.3 |
| 44.0 to 45.2 | 1.0 | 5.7 | 13.8 | 26.2 | 33.5 | 3.1 |
| 45.2 to 46.5 | 1.1 | 5.3 | 14.9 | 24.6 | 27.4 | 3.1 |
| 46.5 to 47.7 | 1.8 | 8.6 | 24.2 | 38.6 | 50.4 | 4.8 |

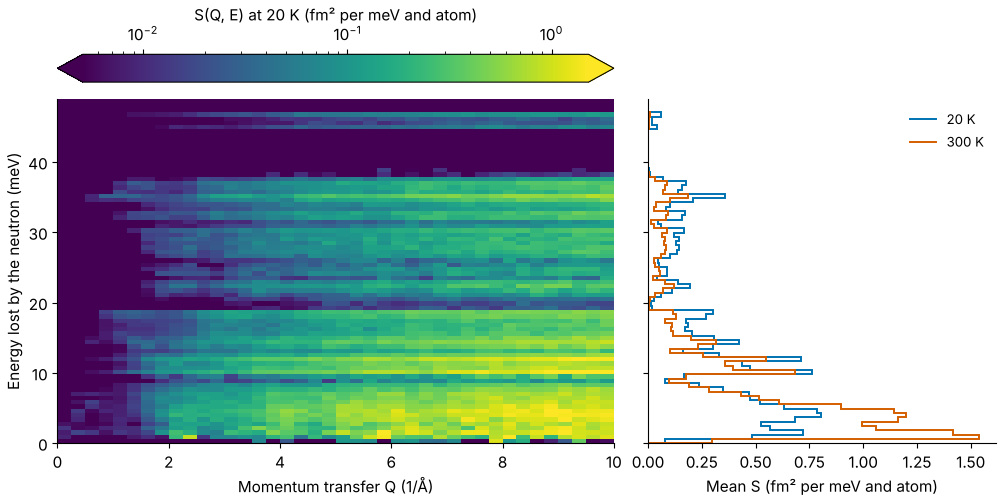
The coherent one-phonon scattering by a powder of S8 at 20 K (left, on a logarithmic scale), and its mean over Q from 2 to 10 1/Å at two temperatures (right). The speckle comes from sampling 100 vectors in each shell of Q.

These are the peaks of the mean spectrum at 20 K. A peak is a bin, 0.61 meV wide, that stands over three combined standard errors above the dip between it and any higher one. The search starts after the first bin that lies wholly above 0.1 THz, and at most the ten highest are listed.

| Energy (meV) | THz | S (fm² per meV and atom) | Standard error of S over ten batches of directions |
| --- | --- | --- | --- |
| 4.0 | 0.96 | 0.8025 | ±0.0205 |
| 10.1 | 2.44 | 0.7612 | ±0.0183 |
| 11.9 | 2.88 | 0.7114 | ±0.0074 |
| 14.4 | 3.47 | 0.4219 | ±0.0091 |
| 18.6 | 4.51 | 0.3030 | ±0.0042 |
| 22.3 | 5.39 | 0.1932 | ±0.0074 |
| 30.3 | 7.32 | 0.1657 | ±0.0044 |
| 32.7 | 7.91 | 0.1739 | ±0.0057 |
| 35.1 | 8.50 | 0.3596 | ±0.0059 |
| 37.0 | 8.94 | 0.1766 | ±0.0043 |

## Limits

As a test, six supercells were drawn from the harmonic phonons' own distribution of displacements, with zero-point motion. This is the rms force that the harmonic constants miss in them, as a share of the whole, at the first of 100, 300 and 600 K where it passes 40%. The test's supercell is smaller than the phonons', and has harmonic constants of its own. A large share need not shift an element's mean frequency much.

| T (K) | All atoms of S8 | Cl | In | Te |
| --- | --- | --- | --- | --- |
| 300 | 34% | 34% | 28% | 45% |
| 600 | 47% | 47% | 41% | 60% |

The bars cover the sampling alone. Incoherent scattering, absorption, scattering by several phonons and the modes' widths are left out, as is which Q and E an instrument can reach. With the force constants interpolated between the supercell's own wave vectors, S8 has imaginary modes down to 0.32i THz, which are left out of any sum that meets them. At q = (−1/2, −1/2, 0) in the conventional cell's reciprocal axes, interpolation gives 0.32i THz, and a supercell that holds that wave vector gives 0.34 THz. So that mode is an artefact of the interpolation. False softness tends to overstate the atoms' thermal motion, and makes other values that hang on the lowest modes less sure. In S8 47% of the rms force at 600 K isn't harmonic, so its values at that temperature and above are rough. For Te in S8 45% of the rms force isn't harmonic at 300 K, so that element's motion is rough from there. No separate long-range electric term is added to the phonons, so the splitting of longitudinal from transverse optical modes is missing at Γ and rough near it. Neutrons are strongly absorbed by natural In, and that absorption is left out.

Further known sources of error: the form of the fit or interpolation.
